# Optical properties: Y3Ga5B8O24, polymorph F1 (part 1 of 2)

The nominal charges in Y3Ga5B8O24 are Y +3, Ga +3, B +3 and O -2.

Values are for ordering F1-1 (P-1) alone. It stands for 100% of this polymorph's weight at 300 K, which includes any orderings that have no DFT of their own.



### Set-up

The cell has 40 atoms, and these vectors in Å, which fix the axes x, y and z and all fractional coordinates: a₁ = (4.6968, -0.0005, -0.0003); a₂ = (0.0397, 8.1634, -0.0010); a₃ = (0.0333, 2.7890, 10.1081). The ground state is that of r²SCAN+rVV10 in VASP, at 600 eV on a 4×2×2 mesh, with 266 valence electrons.

```
       N       E                     dE             d eps       ncg     rms          rms(c)
DAV:   1    -0.422148799735E+03   -0.42215E+03   -0.81152E+00  5272   0.181E+01    0.336E+00
DAV:   2    -0.422050736121E+03    0.98064E-01   -0.82700E-01  6784   0.580E+00    0.322E+00
DAV:   3    -0.422053633068E+03   -0.28969E-02   -0.10625E-01  6952   0.143E+00    0.287E+00
DAV:   4    -0.422057394584E+03   -0.37615E-02   -0.35710E-02  7512   0.121E+00    0.146E+00
DAV:   5    -0.422049149602E+03    0.82450E-02   -0.21421E-02  6384   0.738E-01    0.326E-01
DAV:   6    -0.422050367803E+03   -0.12182E-02   -0.48994E-03  7104   0.384E-01    0.478E-01
DAV:   7    -0.422050189692E+03    0.17811E-03   -0.57471E-04  7360   0.100E-01    0.425E-01
DAV:   8    -0.422049452163E+03    0.73753E-03   -0.26221E-04  6704   0.677E-02    0.196E-01
DAV:   9    -0.422049065997E+03    0.38617E-03   -0.53371E-05  5024   0.467E-02    0.545E-02
DAV:  10    -0.422049064190E+03    0.18068E-05   -0.17999E-05  3768   0.259E-02
   1 F= -.42204906E+03 E0= -.42204906E+03  d E =-.387909E-21
```

Its density was then held while many empty bands were found on other meshes. ε₂ is the sum of the squared dipoles of all the vertical transitions at each energy, integrated by tetrahedra, and ε₁ follows from it by the Kramers–Kronig relation. This treats electrons and holes as independent, so it has no excitons, no local fields and no transitions that need a phonon. These are the optical run's main settings.

```
ENCUT = 600
NBANDS = 254
ISMEAR = -5
SIGMA = 0.03
METAGGA = R2SCAN
LUSE_VDW = True
BPARAM = 11.95
CPARAM = 0.0093
ICHARG = 11
LOPTICS = True
OMEGAMAX = 120
NEDOS = 12001
CSHIFT = 1e-06
```

### Convergence

On the 4×2×2 mesh VASP's real part begins with the static tensor:

```
  frequency dependent      REAL DIELECTRIC FUNCTION (independent particle, no local field effects) density-density
     E(ev)        X           Y           Z          XY          YZ          ZX
    0.000000    3.325987    3.334712    3.033337    0.001645    0.002263   -0.002397
```

On the 5×3×3 mesh VASP's real part begins with the static tensor:

```
  frequency dependent      REAL DIELECTRIC FUNCTION (independent particle, no local field effects) density-density
     E(ev)        X           Y           Z          XY          YZ          ZX
    0.000000    3.327552    3.331852    3.035117    0.001388    0.002259   -0.002704
```

| Mesh | Distinct points | Bands | Complete to (eV) | Least direct gap (eV) | ε₁(0) along x | Along y | Along z | Mean |
| --- | --- | --- | --- | --- | --- | --- | --- | --- |
| 4×2×2 | 12 | 256 | 23.47 | 5.093 | 3.326 | 3.335 | 3.033 | 3.231 |
| 5×3×3 | 23 | 256 | 23.27 | 5.093 | 3.328 | 3.332 | 3.035 | 3.232 |

A run is complete up to its top band's lowest level, measured from the valence top. VASP rounds the number of bands up to suit its processors, so two meshes can have unlike numbers. The finer mesh is the one used from here on. As a check, the static limit was also summed directly from the dipoles at the mesh's points, as ε = 1 + (8π e²/V) Σ w r²/ΔE, where r² is the squared dipole as a mean over x, y and z, with e² = 14.400 eV Å, V = 387.57 Å³ and w each point's weight with its spins. That gives 3.232, against 3.232 from VASP. Up to 21 eV, where both runs are complete, this sum is 3.003 on the coarser mesh and 3.001 on the finer. The table shows how this sum and the oscillator strengths build up with the transitions' energy.

| Up to (eV) | ε₁(0) so far | Electrons' worth of strength |
| --- | --- | --- |
| 6 | 1.016 | 0.15 |
| 7 | 1.105 | 1.25 |
| 8 | 1.338 | 4.97 |
| 9 | 1.576 | 9.77 |
| 10 | 1.822 | 16.02 |
| 11 | 2.030 | 22.45 |
| 12 | 2.213 | 29.22 |
| 13 | 2.360 | 35.67 |
| 14 | 2.484 | 42.05 |
| 16 | 2.659 | 52.93 |
| 18 | 2.809 | 65.21 |
| 20 | 2.948 | 79.28 |
| 22 | 3.045 | 91.22 |
| 24 | 3.105 | 100.13 |
| 26 | 3.146 | 107.14 |
| 28 | 3.180 | 114.30 |
| 30 | 3.203 | 119.77 |
| all | 3.232 | 128.92 |

A complete set of bands would give about the cell's 266 electrons, so 137 are missing, all in transitions above 23.27 eV. One electron's strength at the energy ΔE adds (4π e² ħ²/mV)/ΔE² = 3.56 eV²/ΔE² to the static permittivity. So the permittivity here is too low, by at most 137 × 3.56/23.27² = 0.90, and by less as far as those transitions lie higher.

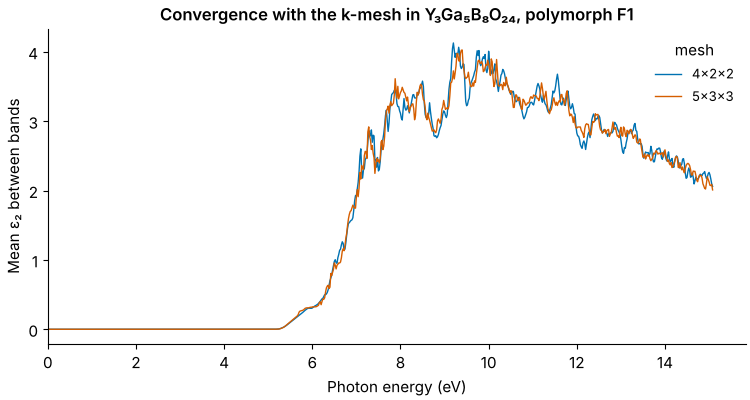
The mean ε₂ of transitions between bands on each k-mesh, as calculated, with no shift and no further smoothing.

### The gap

The band edges were sought on the finer mesh and in a further run at the held density, at Γ and at the band edges' own points. These are VASP's levels in eV round the gap, where the edges and the least direct gap lie.

```
 k-point     2 :       0.4000    0.3333    0.0000
  band No.  band energies     occupation
    132       3.3774      2.00000
    133       3.4944      2.00000
    134       9.6589      0.00000
    135       9.7033      0.00000
 k-point     1 :       0.0000    0.0000    0.0000
  band No.  band energies     occupation
    132       3.3444      2.00000
    133       3.4776      2.00000
    134       8.5705      0.00000
    135       9.5894      0.00000
```

So r²SCAN+rVV10 has the valence top at (0.4, 0.333, 0) and the conduction bottom at Γ, and its gap is 8.5705 − 3.4944 = 5.076 eV. The least direct gap is 5.093 eV, at Γ.

A semilocal functional tends to make gaps too narrow, so the levels were calculated again in the hybrid HSE06. A gap needs fewer k-points than a spectrum does. It was run at 500 eV on a 3×2×2 mesh, with the band edges' own points added at no weight where the mesh lacks them. r²SCAN was run first with the same settings and no rVV10, to give the starting orbitals and a gap to compare with.

```
 k-point     9 :       0.4000    0.3333    0.0000
  band No.  band energies     occupation
    132       3.3910      2.00000
    133       3.5082      2.00000
    134       9.6922      0.00000
    135       9.7385      0.00000
 k-point     1 :       0.0000    0.0000    0.0000
  band No.  band energies     occupation
    132       3.3578      2.00000
    133       3.4911      2.00000
    134       8.6112      0.00000
    135       9.6237      0.00000
```

Its gap is 8.6112 − 3.5082 = 5.103 eV, and its least direct gap among these few points 5.120 eV. The hybrid then took these settings and cycles.

```
ENCUT = 500
NBANDS = 152
GGA = PE
LHFCALC = True
HFSCREEN = 0.20787
PRECFOCK = Fast
```

```
       N       E                     dE             d eps       ncg     rms          rms(c)
DAV:   1    -0.371485432368E+03   -0.37149E+03   -0.32908E+00  4400   0.143E+01    0.425E+00
DAV:   2    -0.371526729357E+03   -0.41297E-01   -0.37239E-01  3680   0.328E+00    0.362E+00
DAV:   3    -0.371521875783E+03    0.48536E-02   -0.30908E-02  4224   0.895E-01    0.285E+00
DAV:   4    -0.371520546558E+03    0.13292E-02   -0.69782E-03  3560   0.404E-01    0.219E+00
DAV:   5    -0.371520195154E+03    0.35140E-03   -0.21815E-03  2504   0.196E-01    0.165E+00
DAV:   6    -0.371520160434E+03    0.34720E-04   -0.11797E-03  2056   0.144E-01    0.127E+00
DAV:   7    -0.371520242811E+03   -0.82377E-04   -0.97522E-04  1904   0.152E-01
   1 F= -.37152024E+03 E0= -.37152024E+03  d E =-.528166E-29
```

These are its levels at every point that was run.

```
 k-point     1 :       0.0000    0.0000    0.0000
  band No.  band energies     occupation
    132       2.4978      2.00000
    133       2.6096      2.00000
    134       8.9538      0.00000
    135       9.9422      0.00000
 k-point     2 :       0.3333    0.0000    0.0000
  band No.  band energies     occupation
    132       2.5277      2.00000
    133       2.5735      2.00000
    134       9.9148      0.00000
    135      10.1511      0.00000
 k-point     3 :       0.0000    0.5000    0.0000
  band No.  band energies     occupation
    132       2.4030      2.00000
    133       2.4048      2.00000
    134       9.6018      0.00000
    135      10.0276      0.00000
 k-point     4 :       0.3333    0.5000    0.0000
  band No.  band energies     occupation
    132       2.4853      2.00000
    133       2.5208      2.00000
    134      10.0788      0.00000
    135      10.1381      0.00000
 k-point     5 :       0.0000    0.0000    0.5000
  band No.  band energies     occupation
    132       2.5117      2.00000
    133       2.5812      2.00000
    134       9.0192      0.00000
    135       9.8463      0.00000
 k-point     6 :       0.3333    0.0000    0.5000
  band No.  band energies     occupation
    132       2.5223      2.00000
    133       2.5651      2.00000
    134       9.8841      0.00000
    135      10.2149      0.00000
 k-point     7 :       0.0000    0.5000    0.5000
  band No.  band energies     occupation
    132       2.3324      2.00000
    133       2.3933      2.00000
    134       9.5891      0.00000
    135       9.9918      0.00000
 k-point     8 :       0.3333    0.5000    0.5000
  band No.  band energies     occupation
    132       2.4778      2.00000
    133       2.5264      2.00000
    134      10.0605      0.00000
    135      10.0990      0.00000
 k-point     9 :       0.4000    0.3333    0.0000
  band No.  band energies     occupation
    132       2.5170      2.00000
    133       2.6362      2.00000
    134      10.0717      0.00000
    135      10.1061      0.00000
```

The valence top lies at (0.4, 0.333, 0) and the conduction bottom at Γ, so the gap is 8.9538 − 2.6362 = 6.318 eV. Among these points the least direct gap is 6.344 eV, at Γ. At the same settings the hybrid thus changes the gap by +1.215 eV. Those settings, with no rVV10, a lower cutoff and fewer points, take the gap from r²SCAN+rVV10's 5.076 to 5.103 eV, which no error bar here covers. Against the gap of the spectrum's own bands, HSE06's lies 6.3176 − 5.0761 = 1.2415 eV higher. Moving all their empty levels up by that puts their least direct gap at 5.093 + 1.242 = 6.33 eV.

For an error bar both were run again on a 2×2×1 mesh. First r²SCAN, then HSE06:

```
 k-point     4 :       0.5000    0.5000    0.0000
  band No.  band energies     occupation
    132       3.3962      2.00000
    133       3.5477      2.00000
    134       9.6676      0.00000
    135       9.7058      0.00000
 k-point     1 :       0.0000    0.0000    0.0000
  band No.  band energies     occupation
    132       3.3617      2.00000
    133       3.4941      2.00000
    134       8.6125      0.00000
    135       9.6244      0.00000
```

```
 k-point     4 :       0.5000    0.5000    0.0000
  band No.  band energies     occupation
    132       2.5151      2.00000
    133       2.6722      2.00000
    134      10.0370      0.00000
    135      10.0725      0.00000
 k-point     1 :       0.0000    0.0000    0.0000
  band No.  band energies     occupation
    132       2.4976      2.00000
    133       2.6102      2.00000
    134       8.9612      0.00000
    135       9.9463      0.00000
```

Here the gaps are 8.6125 − 3.5477 = 5.065 eV and 8.9612 − 2.6722 = 6.289 eV, so the hybrid's change is +1.224 eV. HSE06's gaps on the two meshes differ by |6.3176 − 6.2890| = 0.0286 eV.

Spin–orbit coupling was left out, since no p, d or f shell of arsenic or a heavier element makes up 5% of either band edge.

### Which transitions are allowed

A transition's oscillator strength along an axis is f = ΔE |r|² / (ħ²/2m), with r the dipole between its two states, read from VASP's file WAVEDER. It is added up over degenerate levels, for one spin. ħ²/2m is 3.810 eV Å². Here and below, physical constants are CODATA's. V1 is the highest filled band and C1 the lowest empty one. Here a transition counts as allowed if f reaches 0.05 along some axis, as forbidden if it stays under 0.001, and as weak in between. These are the lowest at the points of the further run, among those from at most the 11 highest filled bands to at most the 7 lowest empty ones, with r²SCAN+rVV10's own energies.

At Γ:

| ΔE (eV) | From | To | r² along x, y, z (Å²) | f along x | f along y | f along z | Kind |
| --- | --- | --- | --- | --- | --- | --- | --- |
| 5.093 | V1 (O p 93%) | C1 (Ga s 60% and O s 21%) | 0.0061, 0.0002, 0.0018 | 0.0081 | 0.0003 | 0.0024 | weak |
| 5.226 | V2 (O p 98%) | C1 (Ga s 60% and O s 21%) | 0.2405, 0.1321, 0.0009 | 0.3299 | 0.1811 | 0.0012 | allowed |
| 5.250 | V3 (O p 99%) | C1 (Ga s 60% and O s 21%) | 0.1438, 0.2804, 0.0019 | 0.1981 | 0.3864 | 0.0026 | allowed |
| 5.324 | V4 (O p 94%) | C1 (Ga s 60% and O s 21%) | 0.0000, 0.0000, 0.0000 | 0.0000 | 0.0000 | 0.0000 | forbidden |
| 5.360 | V5 (O p 92%) | C1 (Ga s 60% and O s 21%) | 0.0000, 0.0000, 0.0000 | 0.0000 | 0.0000 | 0.0000 | forbidden |
| 5.396 | V6 (O p 93%) | C1 (Ga s 60% and O s 21%) | 0.0292, 0.0006, 0.0005 | 0.0413 | 0.0008 | 0.0006 | weak |
| 5.505 | V7 (O p 96%) | C1 (Ga s 60% and O s 21%) | 0.0000, 0.0000, 0.0000 | 0.0000 | 0.0000 | 0.0000 | forbidden |
| 5.659 | V8 (O p 94%) | C1 (Ga s 60% and O s 21%) | 0.0468, 0.0053, 0.0026 | 0.0695 | 0.0078 | 0.0039 | allowed |
| 5.710 | V9 (O p 93%) | C1 (Ga s 60% and O s 21%) | 0.0049, 0.0294, 0.0434 | 0.0073 | 0.0441 | 0.0650 | allowed |
| 5.714 | V10 (O p 96%) | C1 (Ga s 60% and O s 21%) | 0.0000, 0.0000, 0.0000 | 0.0000 | 0.0000 | 0.0000 | forbidden |
| 5.726 | V11 (O p 95%) | C1 (Ga s 60% and O s 21%) | 0.0000, 0.0000, 0.0000 | 0.0000 | 0.0000 | 0.0000 | forbidden |
| 6.112 | V1 (O p 93%) | C2 (Ga s 62% and B p 17%) | 0.0000, 0.0000, 0.0000 | 0.0000 | 0.0000 | 0.0000 | forbidden |

At (0.4, 0.333, 0):

| ΔE (eV) | From | To | r² along x, y, z (Å²) | f along x | f along y | f along z | Kind |
| --- | --- | --- | --- | --- | --- | --- | --- |
| 6.164 | V1 (O p 93%) | C1 (Y d 43%, Ga s 33% and O p 11%) | 0.0007, 0.0050, 0.0017 | 0.0011 | 0.0080 | 0.0028 | weak |
| 6.209 | V1 (O p 93%) | C2 (Y d 55%, Ga s 21% and O p 10%) | 0.0037, 0.0047, 0.0000 | 0.0060 | 0.0077 | 0.0000 | weak |
| 6.281 | V2 (O p 93%) | C1 (Y d 43%, Ga s 33% and O p 11%) | 0.0103, 0.0005, 0.0001 | 0.0170 | 0.0008 | 0.0002 | weak |
| 6.314 | V1 (O p 93%) | C3 (Ga s 51%, O p 17% and Y d 16%) | 0.0001, 0.0022, 0.0006 | 0.0001 | 0.0036 | 0.0010 | weak |
| 6.326 | V2 (O p 93%) | C2 (Y d 55%, Ga s 21% and O p 10%) | 0.0088, 0.0000, 0.0000 | 0.0146 | 0.0000 | 0.0000 | weak |
| 6.354 | V3 (O p 93%) | C1 (Y d 43%, Ga s 33% and O p 11%) | 0.0063, 0.0025, 0.0022 | 0.0106 | 0.0042 | 0.0037 | weak |
| 6.359 | V4 (O p 92%) | C1 (Y d 43%, Ga s 33% and O p 11%) | 0.0208, 0.0008, 0.0003 | 0.0348 | 0.0013 | 0.0005 | weak |
| 6.399 | V3 (O p 93%) | C2 (Y d 55%, Ga s 21% and O p 10%) | 0.0002, 0.0019, 0.0001 | 0.0003 | 0.0033 | 0.0002 | weak |
| 6.403 | V4 (O p 92%) | C2 (Y d 55%, Ga s 21% and O p 10%) | 0.0051, 0.0016, 0.0000 | 0.0086 | 0.0027 | 0.0001 | weak |
| 6.413 | V5 (O p 93%) | C1 (Y d 43%, Ga s 33% and O p 11%) | 0.0123, 0.0175, 0.0002 | 0.0207 | 0.0294 | 0.0004 | weak |
| 6.431 | V2 (O p 93%) | C3 (Ga s 51%, O p 17% and Y d 16%) | 0.0149, 0.0070, 0.0002 | 0.0252 | 0.0118 | 0.0003 | weak |
| 6.457 | V5 (O p 93%) | C2 (Y d 55%, Ga s 21% and O p 10%) | 0.0385, 0.0004, 0.0000 | 0.0653 | 0.0007 | 0.0001 | allowed |

The lowest transition, at Γ, goes from O p 93% to Ga s 60% and O s 21%. It is weak, with f = 0.008 along x. The lowest allowed one at the points listed lies 0.133 eV higher, at Γ.

### The spectrum

These are rows of VASP's imaginary part, every 0.1 eV and then every 0.5, on the 5×3×3 mesh, from just under the gap, before any shift.

```
  frequency dependent IMAGINARY DIELECTRIC FUNCTION (independent particle, no local field effects) density-density
     E(ev)      X         Y         Z        XY        YZ        ZX
    4.800000    0.000000    0.000000    0.000000    0.000000    0.000000    0.000000
    4.900000    0.000000    0.000000    0.000000    0.000000    0.000000    0.000000
    5.000000    0.000000    0.000000    0.000000    0.000000    0.000000    0.000000
    5.100000    0.000020    0.000001    0.000001   -0.000001   -0.000000    0.000003
    5.200000    0.005049    0.000130    0.000214   -0.000185   -0.000024    0.000475
    5.300000    0.032601    0.010344    0.000801   -0.007271    0.000228   -0.000288
    5.400000    0.094780    0.063316    0.002672   -0.009479   -0.000526   -0.004025
    5.500000    0.172628    0.142776    0.007406   -0.006101   -0.001783   -0.008975
    5.600000    0.247440    0.220715    0.016579   -0.003773   -0.002501   -0.014765
    5.700000    0.413109    0.299466    0.033459    0.001921   -0.001408   -0.020261
    5.800000    0.445950    0.331557    0.060284   -0.004791    0.001155   -0.033398
    5.900000    0.421929    0.398186    0.104061    0.016033   -0.000238   -0.034204
    6.000000    0.374844    0.428006    0.165794    0.016453    0.011463   -0.041191
    6.100000    0.352231    0.430008    0.203809    0.000320    0.015897   -0.034637
    6.200000    0.381544    0.446886    0.223039   -0.000049    0.022088   -0.031494
    6.300000    0.822215    0.590233    0.259664   -0.096132    0.017424    0.000979
    6.400000    0.637600    0.783351    0.334290   -0.050700    0.027876    0.018619
    6.500000    1.209320    1.096719    0.532176    0.001099    0.026233   -0.011088
    6.600000    1.074072    1.127616    0.652569   -0.015041    0.062054    0.013468
    6.700000    1.330508    1.334161    0.825521   -0.044181    0.043847   -0.026609
    6.800000    1.776408    1.613375    1.111847   -0.112463    0.096707    0.122479
    6.900000    1.727934    2.091902    1.436071   -0.012739    0.095140    0.156919
    7.000000    1.881252    2.197055    1.662747   -0.088013    0.067495    0.125775
    7.100000    2.003245    2.455351    2.035456    0.015152    0.220457    0.157117
    7.200000    2.578749    2.540328    2.519378   -0.061065    0.014621   -0.047082
    7.300000    3.103816    2.843194    2.372319   -0.083990   -0.234824   -0.164095
    7.400000    2.653087    2.459515    2.465294    0.246411   -0.248033    0.015425
    7.500000    2.232263    2.749140    2.262286   -0.119481   -0.057524    0.052923
    7.600000    2.880789    2.928106    1.922681   -0.221419   -0.014525    0.103251
    7.700000    3.545097    3.715526    2.154121    0.119358   -0.059545   -0.031082
    7.800000    3.578742    3.826500    2.209590    0.372546   -0.012746   -0.224524
    7.900000    4.016338    3.844140    2.524641    0.393886   -0.053332    0.006219
    8.000000    3.845700    3.711574    2.685597   -0.048655    0.043415    0.059311
    8.100000    3.313998    3.477426    3.346030   -0.103088    0.024054   -0.203692
    8.200000    3.541971    3.178441    2.681570    0.013833    0.130503   -0.058690
    8.300000    3.372117    3.319325    2.883506   -0.076655   -0.039343    0.016503
    8.400000    3.660122    3.594186    2.778171   -0.140297   -0.071660   -0.175431
    8.500000    3.881701    3.383088    2.831866   -0.129764   -0.002904   -0.066223
    8.600000    3.355633    2.929665    2.664287   -0.020303    0.112406    0.016428
    8.700000    3.059838    2.943291    2.742324   -0.024709   -0.004900   -0.014960
    8.800000    3.068842    2.937282    2.457094    0.072210   -0.013536   -0.042918
    8.900000    3.199476    2.882363    2.765343   -0.090303   -0.107756   -0.086835
    9.000000    3.432559    3.484390    2.805039    0.010035   -0.079557   -0.029072
    9.100000    3.285180    3.627439    2.755097   -0.055160    0.032903    0.060689
    9.200000    4.203404    4.335541    2.912783   -0.009113    0.127256   -0.126690
    9.300000    4.520376    4.446887    2.990522    0.040723   -0.038017   -0.149887
    9.400000    4.395453    4.793654    3.153740    0.086576    0.188937   -0.236852
    9.500000    3.683604    4.287914    2.966273    0.032343    0.094390   -0.057612
    9.600000    3.941481    3.651188    2.879112    0.207217   -0.074440    0.152935
    9.700000    3.917845    3.687028    2.992890   -0.074192   -0.071233    0.178345
    9.800000    4.400598    4.183228    3.008431    0.072964   -0.059551    0.043320
    9.900000    4.085563    4.098387    3.039534    0.116492    0.062265   -0.000090
   10.000000    3.850469    4.420586    3.194438    0.023822   -0.063344    0.063618
   10.100000    3.823702    4.009718    2.951725   -0.070830   -0.175490    0.099703
   10.200000    4.086877    4.111611    2.957665   -0.034746   -0.099678    0.055107
   10.300000    4.009178    3.704238    2.887865   -0.113972    0.011331   -0.010421
   10.400000    4.028051    4.002768    2.997407    0.110836   -0.021240    0.008767
   10.500000    3.732317    3.753119    2.819649    0.045844   -0.104366   -0.185161
   10.600000    3.508644    3.530374    2.975752    0.098890    0.048087   -0.045826
   10.700000    3.472024    3.429660    3.180707   -0.041845    0.137733    0.111967
   10.800000    3.364461    3.288451    3.233004   -0.021482    0.101415    0.043791
   10.900000    3.307357    3.302924    3.138658   -0.111119    0.082952   -0.042676
   11.000000    3.424517    3.275200    3.257676   -0.028873   -0.080954    0.150804
   11.100000    3.148930    3.386609    3.426384    0.075527    0.098864   -0.043137
   11.200000    3.380887    3.441154    3.870038   -0.054628    0.070804    0.047077
   11.300000    2.970551    3.120191    4.257361   -0.023078   -0.128509    0.140088
   11.400000    2.735545    2.883978    3.853145   -0.040935   -0.094333    0.071574
   11.500000    2.844545    3.047383    3.920083    0.138181   -0.073209    0.098807
   11.600000    2.938099    2.925468    4.036220    0.011615   -0.025289    0.174772
   11.700000    2.941660    2.932148    4.101757   -0.047716    0.009799   -0.052490
   11.800000    3.022433    2.805945    4.001823    0.095724    0.002046   -0.136036
   11.900000    2.872638    2.670868    3.686457    0.040862   -0.017708    0.015363
   12.000000    2.577148    2.665013    3.495788    0.001728    0.053593   -0.070870
   12.100000    2.485865    2.656308    3.453210   -0.016221    0.066225    0.011760
   12.200000    2.474883    2.473338    3.907682   -0.012612    0.163421   -0.018303
   12.300000    2.183093    2.519372    3.672435    0.057845   -0.022165    0.147746
   12.400000    2.312456    2.615769    4.035498   -0.030201   -0.070410    0.002851
   12.500000    2.421918    2.562566    4.033995   -0.071794   -0.037163   -0.026470
   12.600000    2.447663    2.622138    3.552088    0.055425    0.019397   -0.020129
   12.700000    2.599124    2.656352    3.383867    0.159445    0.054380   -0.019449
   12.800000    2.748356    2.706259    3.300820   -0.001769   -0.001820   -0.005575
   12.900000    2.650698    2.585685    3.246417   -0.022455    0.105644   -0.006362
   13.000000    2.797313    2.639056    3.382329    0.041708    0.154735   -0.076988
   13.100000    2.623888    2.602214    3.204113    0.112062   -0.087955   -0.065788
   13.200000    2.615883    2.714460    3.236616    0.014138   -0.012877    0.040215
   13.300000    2.481471    2.477659    3.372963   -0.042736   -0.038984   -0.042159
   13.400000    2.485197    2.324447    3.254110    0.042329   -0.079669   -0.036773
   13.500000    2.358115    2.133535    2.933955   -0.055100   -0.137397    0.060545
   13.600000    2.466167    2.311455    2.793781   -0.086285   -0.159637    0.061639
   13.700000    2.307604    2.257740    2.842537    0.015286   -0.072028   -0.033958
   13.800000    2.494992    2.311662    2.911518    0.006064    0.029292   -0.022200
   13.900000    2.378207    2.409463    2.780386   -0.122017   -0.023038   -0.080602
   14.000000    2.388523    2.584863    2.838931   -0.018253    0.086430   -0.016039
   14.100000    2.181000    2.435142    2.542989   -0.086871   -0.089435   -0.058863
   14.200000    2.270926    2.279097    2.620900   -0.067663   -0.044591   -0.000305
   14.300000    2.358152    2.266669    2.381046    0.019667   -0.042587    0.007594
   14.400000    2.290802    2.241467    2.514581   -0.028261    0.026183    0.015075
   14.500000    2.283791    2.226532    2.632138    0.000676    0.019271   -0.041024
   14.600000    2.121770    2.220754    2.297937   -0.033377    0.007437    0.042417
   14.700000    2.164078    2.249491    2.220302    0.090089    0.002351    0.060065
   14.800000    2.216552    2.152112    2.252770   -0.042691    0.001527    0.019646
   14.900000    2.107033    1.913200    2.068325    0.055982    0.042238   -0.064409
   15.000000    2.124821    2.109066    2.146555    0.154448    0.068217   -0.022371
   15.500000    1.719440    1.730470    1.597542   -0.063155   -0.007232    0.009879
   16.000000    1.714975    1.747056    1.548499    0.024329    0.052302    0.014134
   16.500000    1.846763    1.817973    1.674464   -0.054253    0.049520   -0.005026
   17.000000    2.265780    2.165541    1.808172    0.086085    0.008274    0.102948
   17.500000    2.363918    2.377862    1.906073    0.028061    0.117491   -0.010726
   18.000000    2.449773    2.527324    2.047254   -0.121025   -0.018381   -0.077475
   18.500000    2.453061    2.531646    1.631705    0.115236   -0.036822   -0.040673
   19.000000    2.396632    2.485848    1.513821   -0.068971   -0.002917   -0.059060
   19.500000    2.255480    2.228320    1.390153    0.045648   -0.060581    0.042927
   20.000000    2.154411    2.014738    1.162548    0.030098    0.030360    0.052897
   20.500000    2.022917    2.049902    1.063006    0.049940    0.038690   -0.003311
   21.000000    1.926298    1.976438    0.960580    0.029620   -0.006051   -0.011118
   21.500000    1.824989    1.703585    0.917407    0.001873    0.007995    0.021533
   22.000000    1.645480    1.527088    0.948154   -0.039623   -0.023097    0.034773
   22.500000    1.287777    1.236951    1.034589    0.041891    0.016334    0.010227
   23.000000    1.163556    1.166461    0.978505    0.003280   -0.009124   -0.027682
```

Further known sources of error: the limited number of empty bands.
